# Polymorphs under pressure: LiErAlPbBr9, polymorph F1

DFT here is VASP in r²SCAN+rVV10.

The nominal charges in LiErAlPbBr9 are Li +1, Er +3, Al +3, Pb +2 and Br -1.

## The polymorphs of LiErAlPbBr9 under pressure

Pressure favours the denser polymorph, since its free energy rises at a rate equal to its volume. All are counted from F1, which has the lowest free energy at 300 K among those calculated in DFT, though it need not have the lowest static energy. To first order, one that lies ΔF above it and differs in volume by ΔV overtakes it at P = −ΔF/ΔV, where one GPa times one Å³ is 6.2415 meV. The static energy ΔE gives a second estimate, without vibrations or the orderings' entropy.

No new runs are needed for this. A static energy is that of the polymorph's lowest state, as it was relaxed for the ranking in r²SCAN+rVV10, with the 4f shell of Er in the core, with no spin–orbit coupling, and a volume is the mean over its states by their shares at 300 K. The free energies are those of the polymorphs' ranking, which adds the learned potential's harmonic vibrations and the orderings' entropy to DFT's energies. A relaxation settles a volume only roughly, so a ΔV within a chosen 0.5%, here 0.156 Å³/atom, is taken to leave the crossing unresolved.

| polymorph | volume (Å³/atom) | ΔV (Å³/atom) | ΔF at 300 K (meV/atom) | static ΔE (meV/atom) | crossing at 300 K (GPa) | static crossing (GPa) |
| --- | --- | --- | --- | --- | --- | --- |
| F1 | 31.270 | 0.000 | 0.00 | 0.00 | — | — |
| F3 | 31.746 | +0.476 | +0.74 | +2.12 | none | none |
| S12 | 31.420 | +0.150 | +1.73 | +3.62 | unresolved | unresolved |
| S9 | 31.736 | +0.466 | +2.19 | +4.48 | none | none |
| S7 | 31.657 | +0.387 | +2.24 | +4.21 | none | none |
| S13 | 31.773 | +0.503 | +2.61 | +4.65 | none | none |
| F2 | 31.795 | +0.525 | +2.93 | +3.34 | none | none |
| S21 | 31.509 | +0.239 | +3.50 | +5.61 | none | none |
| S19 | 31.873 | +0.603 | +4.67 | +7.04 | none | none |
| S16 | 31.947 | +0.677 | +6.52 | +7.14 | none | none |
| S43 | 32.568 | +1.298 | +7.83 | +10.92 | none | none |
| S42 | 32.692 | +1.422 | +8.18 | +11.14 | none | none |
| S101 | 32.281 | +1.011 | +10.19 | +14.28 | none | none |
| S234 | 32.161 | +0.891 | +13.58 | +18.57 | none | none |
| S249 | 31.324 | +0.054 | +14.17 | +18.11 | unresolved | unresolved |
| S184 | 32.766 | +1.496 | +14.62 | +18.05 | none | none |
| S214 | 32.554 | +1.284 | +15.15 | +18.20 | none | none |
| S327 | 30.432 | -0.838 | +21.60 | +21.06 | above 2.5 | above 2.5 |

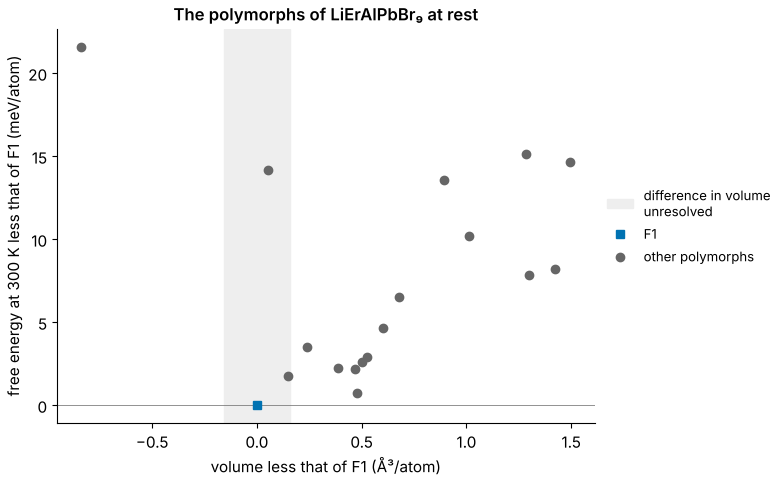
Each polymorph's free energy at 300 K against its static volume, both counted from those of F1. Pressure favours the points to the left.

First order neglects that two polymorphs may compress differently, so it holds only at a pressure that is small beside the bulk modulus. That of F1 is 12.4 GPa, and the order is followed to a fifth of it, 2.5 GPa. No polymorph that is more than 0.5% denser overtakes F1 at 300 K up to 2.5 GPa.

### How far to trust it

The thermal terms are the learned potential's and harmonic, which is poor for a polymorph with soft modes, and nothing here measures their error. The volumes are static ones at rest, so thermal expansion is left out. Only polymorphs that were calculated in DFT are compared, so a denser one that is high at rest would be missed, and so would decomposition into other compounds.
